# Isotope shifts of the vibrations: BaEuZnBr6, polymorph S267

The nominal charges in BaEuZnBr6 are Ba +2, Eu +2, Zn +2 and Br -1.

The modes are from r²SCAN+rVV10 with a Hubbard U of 2.84 eV on Eu, in our DFT code. The log of the vibrations tells of the spins and the U.

Changing an isotope changes the masses and leaves the force constants alone, so the shifts show which atoms each line belongs to. The dynamical matrix was built again from the force constants that were calculated for the vibrations at Γ, with each of the elements below in turn given another mass, and modes were paired by the overlap of their eigenvectors. A star marks a pair whose squared overlap is under 0.7, where the new mass mixes neighbouring modes and the shift means little. The masses are physical constants.

| Element | Usual mass (amu) | Substituted mass (amu) |
| --- | --- | --- |
| Zn | 65.380 | 67.925 |
| Br | 79.904 | 80.916 |
| Ba | 137.327 | 133.905 |

| cm⁻¹ | Symmetry | Zn's share (%), and shift with ⁶⁸Zn (cm⁻¹) | Br's share (%), and shift with ⁸¹Br (cm⁻¹) | Ba's share (%), and shift with ¹³⁴Ba (cm⁻¹) |
| --- | --- | --- | --- | --- |
| 28.0 | A | 6, -0.03 | 82, -0.14 | 4, 0.02 |
| 29.9 | A | 8, -0.04 | 67, -0.13 | 8, 0.03 |
| 37.6 | A | 3, -0.02 | 77, -0.18 | 11, 0.05 |
| 39.4 | A | 6, -0.05 | 71, -0.17 | 12, 0.06 |
| 42.3 | A | 17, -0.14 | 69, -0.18 | 4, 0.02 |
| 45.2 | A | 4, -0.03 | 63, -0.18 | 10, 0.06 |
| 48.6 | A | 16, -0.15 | 58, -0.18 | 11, 0.06 |
| 49.0 | A | 1, -0.01 | 67, -0.21 | 20, 0.13 |
| 51.9 | A | 14, -0.14 | 55, -0.18 | 16, 0.10 |
| 53.4 | A | 5, -0.05 | 49, -0.16 | 38, 0.26 |
| 54.1 | A | 3, -0.03 | 63, -0.21 | 7, 0.05 |
| 59.2 | A | 9, -0.10 | 40, -0.15 | 16, 0.12 |
| 59.5 | A | 17, -0.19 | 48, -0.18 | 7, 0.06 |
| 61.5 | A | 4, -0.05 | 57, -0.22 | 13, 0.10 |
| 66.5 | A | 1, -0.01 | 92, -0.38 | 3, 0.02 |
| 69.2 | A | 7, -0.10 | 83, -0.36 | 8, 0.07 |
| 71.6 | A | 8, -0.11 | 77, -0.35 | 11, 0.10 |
| 73.3 | A | 11, -0.16 | 69, -0.32 | 12, 0.11 |
| 74.5 | A | 6, -0.08 | 63, -0.30 | 15, 0.14 |
| 76.3 | A | 4, -0.06 | 82, -0.39 | 6, 0.06 |
| 79.1 | A | 3, -0.05 | 80, -0.40 | 11, 0.11 |
| 80.4 | A | 18, -0.27 | 69, -0.35 | 8, 0.08 |
| 82.7 | A | 4, -0.06 | 89, -0.46 | 3, 0.03 |
| 84.6 | A | 4, -0.07 | 57, -0.30 | 30, 0.32 |
| 87.9 | A | 3, -0.05 | 66, -0.37 | 5, 0.06 |
| 91.3 | A | 3, -0.06 | 78, -0.45 | 11, 0.13 |
| 96.1 | A | 5, -0.09 | 68, -0.41 | 15, 0.18 |
| 98.4 | A | 2, -0.04 | 88, -0.54 | 4, 0.05 |
| 99.5 | A | 6, -0.12 | 62, -0.39 | 23, 0.29 |
| 103.6 | A | 3, -0.06 | 59, -0.39 | 18, 0.24 |
| 105.2 | A | 3, -0.06 | 61, -0.40 | 23, 0.31 |
| 109.0 | A | 3, -0.06 | 59, -0.42 | 23, 0.29 |
| 110.5 | A | 5, -0.11 | 66, -0.44 | 15, 0.23 |
| 111.4 | A | 4, -0.08 | 81, -0.57 | 6, 0.09 |
| 113.3 | A | 4, -0.09 | 73, -0.52 | 20, 0.29 |
| 119.6 | A | 2, -0.05 | 79, -0.60 | 11, 0.15 |
| 120.4 | A | 6, -0.13 | 45, -0.34 | 34, 0.54 |
| 124.1 | A | 3, -0.06 | 74, -0.57 | 18, 0.28 |
| 124.6 | A | 1, -0.02 | 75, -0.58 | 20, 0.34 |
| 129.0 | A | 8, -0.20 | 71, -0.57 | 7, 0.12 |
| 136.4 | A | 1, -0.04 | 85, -0.73 | 2, 0.04 |
| 153.8 | A | 0, -0.01 | 77, -0.74 | 4, 0.07 |
| 158.7 | A | 0, -0.01 | 76, -0.76 | 2, 0.04 |
| 179.2 | A | 1, -0.03 | 97, -1.09 | 1, 0.02 |
| 181.9 | A | 2, -0.10 | 96, -1.10 | 1, 0.02 |
| 188.0 | A | 47, -1.65 | 51, -0.60 | 0, 0.00 |
| 201.8 | A | 50, -1.89 | 49, -0.62 | 0, 0.01 |
| 216.2 | A | 58, -2.35 | 41, -0.56 | 0, 0.00 |
| 218.6 | A | 57, -2.33 | 43, -0.59 | 0, 0.01 |
| 228.1 | A | 60, -2.58 | 39, -0.56 | 0, 0.00 |
| 232.8 | A | 59, -2.58 | 41, -0.59 | 0, 0.01 |

For a small change of mass, or a mode that the element dominates, and unless the mode mixes with a near one of its own symmetry, a shift is close to ω[√(1 − s(1 − m/m′)) − 1], where m and m′ are the two masses and s is the element's share of the kinetic energy. That is exact for a diatomic molecule, and for any mode to first order in the change of mass. For the mode at 228 cm⁻¹ (A) with ⁶⁸Zn that is 228.1 × [√(1 − 0.602 × 0.0375) − 1] = -2.59 cm⁻¹, against -2.58 from the whole matrix. The shifts are harmonic, and leave out the change of volume and the disorder of a mixture of isotopes.

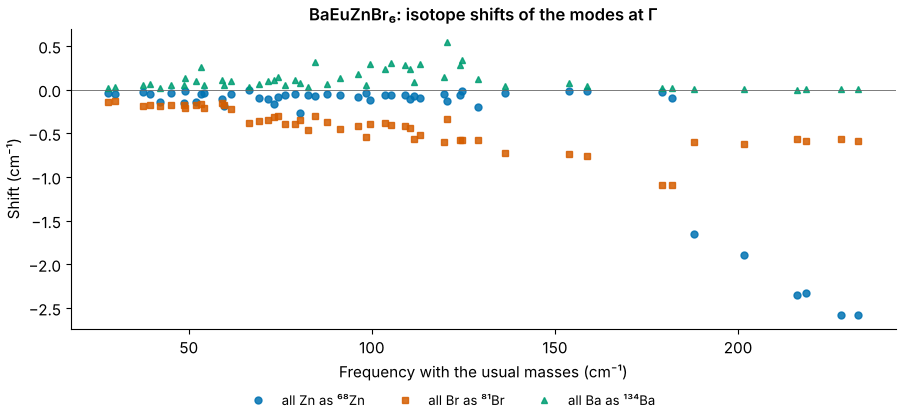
How far each real mode at Γ of polymorph S267 of BaEuZnBr6 moves when all atoms of one element are given another isotope's mass.
